# The orderings of Mn2Zn3Cu2Ni2Cl18 on framework F3

The nominal charges in Mn2Zn3Cu2Ni2Cl18 are Mn +2, Zn +2, Cu +2, Ni +2 and Cl -1. This lists ways in which its elements can be arranged on one framework, each relaxed, atoms and cell together. These energies come from a learned interatomic potential, not from DFT, and are for static structures at zero pressure.

Framework F3 was taken from state S1100. In its cell of 54 atoms, Mn, Ni, Cu and Zn share sites, which gives 643242600 arrangements. With the shared sites taken as alike it has space group C2/m, and 18 symmetry operations map the cell on itself. 2087 distinct ones were relaxed. A lattice cluster expansion proposed most of them, by importance sampling, but every energy is the potential's own.

The mean cell, in Å and degrees: a 10.510, b 10.717, c 12.662, α 66.3, β 74.0, γ 60.7
Its other atoms, in fractional coordinates:
Cl 0.930 0.389 0.633
Cl 0.075 0.278 0.367
Cl 0.205 0.501 0.132
Cl 0.794 0.171 0.866
Cl 0.934 0.719 0.632
Cl 0.070 0.614 0.366
Cl 0.206 0.834 0.133
Cl 0.793 0.508 0.865
Cl 0.929 0.056 0.632
Cl 0.072 0.945 0.366
Cl 0.211 0.164 0.132
Cl 0.797 0.836 0.866
Cl 0.596 0.386 0.633
Cl 0.737 0.281 0.367
Cl 0.875 0.502 0.132
Cl 0.464 0.166 0.866
Cl 0.595 0.719 0.632
Cl 0.742 0.613 0.365
Cl 0.874 0.838 0.131
Cl 0.462 0.500 0.868
Cl 0.601 0.047 0.633
Cl 0.740 0.946 0.365
Cl 0.873 0.168 0.131
Cl 0.459 0.836 0.866
Cl 0.264 0.385 0.633
Cl 0.405 0.282 0.365
Cl 0.541 0.503 0.131
Cl 0.125 0.170 0.867
Cl 0.263 0.720 0.634
Cl 0.405 0.617 0.366
Cl 0.541 0.835 0.132
Cl 0.129 0.498 0.867
Cl 0.263 0.055 0.631
Cl 0.407 0.946 0.366
Cl 0.539 0.169 0.132
Cl 0.128 0.835 0.866
The shared sites:
1 0.640 0.225 0.248
2 0.697 0.778 0.749
3 0.307 0.890 0.250
4 0.973 0.558 0.249
5 0.974 0.223 0.249
6 0.640 0.891 0.248
7 0.306 0.558 0.249
8 0.695 0.445 0.749
9 0.029 0.112 0.748
10 0.029 0.778 0.750
11 0.363 0.442 0.751
12 0.362 0.778 0.749
13 0.697 0.111 0.749
14 0.362 0.110 0.749
15 0.972 0.891 0.249
16 0.030 0.445 0.749
17 0.640 0.559 0.249
18 0.306 0.223 0.249

Each line gives the elements on the shared sites in that order, the space group before relaxing if it isn't P1, the number of arrangements that symmetry makes the same as this one, the relaxed volume in Å³/atom, and the energy in meV per atom above the lowest state of Mn2Zn3Cu2Ni2Cl18 that the search found. These are the 100 lowest of the 2087, in no order.

Mn Mn Mn Mn Zn Ni Ni Ni Cu Cu Cu Cu Zn Zn Zn Ni Zn Zn, ×18, 21.00, +2.4
Mn Mn Mn Cu Cu Cu Zn Zn Mn Ni Zn Ni Zn Ni Cu Zn Ni Zn, ×18, 20.98, +2.5
Zn Mn Mn Zn Mn Zn Zn Zn Cu Cu Cu Zn Cu Mn Ni Ni Ni Ni, ×18, 20.98, +2.5
Mn Mn Mn Mn Ni Ni Zn Ni Cu Cu Cu Cu Zn Zn Zn Ni Zn Zn, ×18, 21.00, +2.4
Mn Mn Zn Zn Ni Ni Ni Cu Cu Cu Mn Cu Ni Mn Zn Zn Zn Zn, ×18, 20.98, +2.4
Cu Zn Mn Cu Zn Cu Ni Mn Zn Ni Ni Mn Mn Ni Cu Zn Zn Zn, ×18, 21.00, +2.5
Ni Ni Zn Cu Zn Zn Cu Zn Zn Ni Ni Mn Mn Zn Cu Mn Mn Cu, ×18, 21.00, +2.2
Zn Mn Mn Mn Ni Ni Ni Ni Cu Cu Cu Cu Zn Zn Zn Mn Zn Zn, ×18, 20.99, +2.1
Ni Ni Cu Cu Ni Zn Cu Zn Zn Mn Ni Zn Zn Mn Mn Zn Mn Cu, ×18, 20.97, +2.6
Mn Mn Mn Mn Ni Ni Ni Zn Cu Cu Cu Cu Zn Zn Ni Zn Zn Zn, ×18, 20.99, +2.1
Zn Mn Mn Mn Ni Ni Ni Ni Cu Cu Cu Cu Zn Zn Mn Zn Zn Zn, ×18, 21.00, +2.2
Zn Cu Zn Ni Mn Cu Ni Mn Zn Zn Ni Mn Mn Cu Zn Cu Zn Ni, ×18, 20.99, +2.6
Mn Mn Mn Mn Ni Ni Ni Ni Cu Cu Zn Cu Zn Zn Zn Cu Zn Zn, ×18, 20.99, +2.3
Mn Zn Mn Cu Zn Cu Ni Ni Mn Ni Mn Zn Zn Ni Cu Zn Zn Cu, ×18, 20.97, +2.2
Mn Zn Mn Mn Ni Ni Ni Ni Cu Cu Cu Cu Mn Zn Zn Zn Zn Zn, ×18, 20.99, +2.5
Ni Ni Mn Cu Zn Cu Zn Mn Ni Mn Ni Zn Zn Mn Cu Zn Zn Cu, ×18, 20.99, +2.4
Zn Cu Mn Mn Ni Zn Zn Zn Zn Cu Ni Mn Cu Zn Ni Cu Ni Mn, ×18, 21.00, +2.6
Mn Ni Mn Cu Zn Cu Ni Mn Ni Zn Cu Zn Ni Zn Zn Mn Zn Cu, ×18, 21.01, +2.3
Mn Mn Mn Mn Zn Ni Ni Ni Cu Cu Cu Cu Zn Zn Zn Zn Ni Zn, ×18, 21.00, +2.2
Ni Cu Ni Zn Mn Mn Zn Mn Zn Mn Zn Ni Ni Cu Zn Cu Zn Cu, ×18, 20.99, +2.6
Mn Mn Mn Mn Ni Ni Ni Ni Zn Cu Cu Cu Zn Cu Zn Zn Zn Zn, ×18, 20.99, +2.2
Mn Mn Mn Mn Ni Ni Zn Ni Cu Cu Cu Cu Zn Zn Zn Zn Ni Zn, ×18, 20.99, +2.2
Zn Ni Cu Cu Ni Zn Cu Zn Ni Zn Ni Mn Zn Zn Mn Mn Mn Cu, ×18, 20.98, +2.3
Mn Mn Mn Mn Ni Ni Zn Ni Cu Cu Cu Cu Ni Zn Zn Zn Zn Zn, ×18, 21.00, +2.4
Mn Mn Mn Mn Ni Ni Ni Cu Cu Ni Cu Cu Zn Zn Zn Zn Zn Zn, ×18, 20.97, +2.5
Zn Mn Mn Mn Ni Ni Ni Ni Cu Cu Cu Cu Zn Mn Zn Zn Zn Zn, ×18, 21.00, +2.2
Cu Zn Cu Mn Ni Zn Cu Ni Zn Ni Zn Mn Mn Ni Zn Mn Cu Zn, ×18, 21.00, +2.0
Mn Mn Mn Mn Zn Ni Ni Ni Cu Cu Cu Cu Ni Zn Zn Zn Zn Zn, ×18, 21.00, +2.4
Mn Mn Zn Mn Ni Ni Ni Ni Cu Cu Cu Cu Mn Zn Zn Zn Zn Zn, ×18, 20.99, +2.1
Zn Zn Zn Mn Ni Ni Ni Zn Cu Cu Mn Ni Cu Mn Zn Cu Zn Mn, ×18, 20.99, +2.4
Ni Ni Ni Zn Zn Zn Zn Mn Ni Cu Cu Zn Zn Cu Mn Cu Mn Mn, ×18, 21.00, +2.3
Zn Zn Mn Zn Ni Ni Ni Mn Ni Cu Cu Zn Zn Cu Zn Cu Mn Mn, ×18, 21.00, +2.3
Ni Zn Ni Ni Mn Mn Zn Mn Cu Cu Zn Ni Cu Mn Zn Cu Zn Zn, ×18, 20.97, +2.3
Mn Mn Zn Mn Ni Ni Ni Ni Cu Cu Cu Cu Zn Zn Zn Zn Zn Mn, ×18, 21.00, +2.2
Cu Zn Zn Zn Mn Cu Mn Ni Cu Ni Zn Mn Mn Ni Zn Zn Cu Ni, ×18, 21.00, +2.5
Ni Mn Ni Zn Zn Mn Mn Zn Mn Cu Cu Zn Cu Cu Ni Zn Zn Ni, ×18, 20.97, +2.4
Ni Ni Zn Mn Zn Zn Cu Mn Ni Cu Cu Zn Cu Mn Ni Zn Zn Mn, ×18, 20.99, +2.6
Cu Mn Ni Ni Mn Zn Mn Zn Cu Cu Mn Zn Zn Ni Zn Cu Ni Zn, ×18, 21.00, +2.4
Ni Zn Cu Cu Mn Zn Cu Ni Zn Zn Mn Ni Zn Mn Zn Ni Mn Cu, ×18, 20.98, +2.5
Cu Mn Mn Zn Mn Cu Zn Zn Zn Mn Zn Ni Zn Ni Cu Ni Cu Ni, ×18, 20.98, +2.6
Mn Mn Mn Zn Ni Ni Ni Ni Cu Cu Cu Cu Mn Zn Zn Zn Zn Zn, ×18, 20.99, +2.1
Zn Zn Cu Ni Cu Cu Mn Zn Mn Zn Mn Ni Zn Ni Mn Ni Cu Zn, ×18, 20.99, +2.5
Mn Mn Mn Mn Ni Ni Zn Ni Cu Cu Cu Cu Zn Ni Zn Zn Zn Zn, ×18, 21.00, +2.3
Zn Ni Mn Cu Cu Cu Mn Zn Ni Mn Ni Mn Zn Zn Cu Zn Ni Zn, ×18, 20.99, +2.3
Mn Mn Zn Mn Zn Zn Zn Cu Cu Cu Mn Cu Zn Ni Ni Zn Ni Ni, ×18, 20.97, +2.3
Zn Cu Ni Ni Mn Zn Mn Mn Cu Zn Ni Ni Mn Cu Zn Cu Zn Zn, ×18, 20.98, +2.6
Zn Zn Zn Cu Cu Zn Zn Mn Ni Ni Cu Ni Zn Ni Cu Mn Mn Mn, ×18, 21.00, +2.6
Ni Mn Ni Zn Zn Zn Ni Ni Cu Cu Cu Cu Zn Zn Zn Mn Mn Mn, ×18, 21.00, +2.5
Mn Mn Ni Mn Ni Ni Ni Mn Cu Cu Cu Cu Zn Zn Zn Zn Zn Zn, ×18, 20.99, +2.3
Mn Mn Zn Mn Ni Ni Ni Ni Cu Cu Cu Cu Zn Mn Zn Zn Zn Zn, ×18, 21.00, +2.2
Ni Mn Mn Mn Ni Ni Mn Ni Cu Cu Cu Cu Zn Zn Zn Zn Zn Zn, ×18, 21.00, +2.6
Ni Mn Mn Zn Zn Ni Ni Ni Cu Cu Cu Cu Zn Mn Zn Zn Mn Zn, ×18, 21.00, +2.6
Mn Mn Ni Mn Ni Mn Ni Ni Cu Cu Cu Cu Zn Zn Zn Zn Zn Zn, ×18, 21.00, +2.6
Zn Mn Mn Mn Ni Ni Ni Ni Cu Cu Cu Cu Zn Zn Zn Zn Zn Mn, ×18, 21.00, +2.2
Ni Zn Ni Ni Mn Zn Mn Mn Cu Cu Zn Ni Cu Mn Zn Cu Zn Zn, ×18, 20.98, +2.3
Mn Mn Mn Ni Ni Ni Ni Mn Cu Cu Cu Cu Zn Zn Zn Zn Zn Zn, ×18, 20.99, +2.2
Ni Cu Ni Ni Mn Mn Zn Cu Cu Mn Zn Zn Cu Mn Ni Zn Zn Zn, ×18, 20.98, +2.5
Mn Mn Mn Mn Ni Ni Zn Ni Cu Cu Cu Cu Zn Zn Ni Zn Zn Zn, ×18, 20.99, +2.2
Zn Cu Cu Ni Ni Mn Zn Zn Mn Mn Mn Ni Ni Cu Zn Cu Zn Zn, ×18, 21.00, +2.3
Mn Mn Mn Mn Zn Ni Ni Ni Cu Cu Cu Cu Zn Zn Ni Zn Zn Zn, ×18, 20.99, +2.2
Mn Mn Ni Mn Ni Zn Zn Ni Cu Cu Cu Cu Zn Mn Zn Zn Ni Zn, ×18, 20.99, +2.6
Ni Ni Cu Zn Zn Cu Zn Mn Ni Mn Zn Zn Ni Mn Mn Zn Cu Cu, ×18, 21.00, +2.2
Ni Ni Zn Ni Mn Zn Zn Cu Cu Cu Zn Zn Cu Mn Zn Mn Mn Ni, ×18, 20.99, +2.5
Mn Zn Mn Mn Ni Ni Ni Ni Cu Cu Cu Cu Zn Zn Zn Mn Zn Zn, ×18, 20.98, +2.5
Cu Ni Zn Cu Ni Cu Zn Zn Ni Zn Ni Zn Mn Zn Cu Mn Mn Mn, ×18, 20.99, +2.6
Mn Mn Mn Mn Ni Zn Ni Ni Cu Cu Cu Cu Zn Zn Zn Zn Ni Zn, ×18, 20.99, +2.2
Cu Ni Mn Zn Zn Cu Zn Zn Ni Mn Ni Zn Mn Zn Cu Mn Cu Ni, ×18, 20.99, +2.5
Mn Mn Zn Zn Zn Ni Zn Mn Ni Zn Cu Cu Mn Cu Ni Zn Ni Cu, ×18, 21.01, +2.6
Cu Ni Ni Ni Mn Zn Zn Cu Cu Zn Ni Cu Zn Mn Zn Mn Zn Mn, ×18, 21.00, +2.3
Mn Mn Mn Ni Mn Ni Ni Ni Cu Cu Cu Cu Zn Zn Zn Zn Zn Zn, ×18, 21.00, +2.5
Mn Mn Mn Mn Ni Ni Ni Ni Zn Cu Cu Cu Cu Zn Zn Zn Zn Zn, ×18, 20.99, +2.1
Mn Zn Zn Zn Zn Ni Zn Cu Cu Zn Mn Cu Cu Mn Ni Ni Ni Mn, ×18, 20.98, +2.5
Mn Mn Mn Ni Ni Ni Mn Ni Cu Cu Cu Cu Zn Zn Zn Zn Zn Zn, ×18, 21.00, +2.6
Mn Mn Mn Mn Ni Ni Ni Zn Cu Cu Cu Cu Zn Ni Zn Zn Zn Zn, ×18, 21.00, +2.0
Mn Zn Cu Zn Cu Ni Mn Ni Ni Zn Mn Zn Zn Ni Zn Mn Cu Cu, ×18, 20.98, +2.6
Ni Mn Mn Mn Ni Ni Ni Mn Cu Cu Cu Cu Zn Zn Zn Zn Zn Zn, ×18, 21.00, +2.4
Mn Mn Ni Mn Mn Ni Ni Ni Cu Cu Cu Cu Zn Zn Zn Zn Zn Zn, ×18, 21.00, +2.5
Ni Mn Mn Mn Ni Mn Ni Ni Cu Cu Cu Cu Zn Zn Zn Zn Zn Zn, ×18, 21.00, +2.6
Zn Mn Zn Zn Ni Ni Ni Zn Cu Cu Mn Cu Zn Ni Mn Cu Zn Mn, ×18, 20.98, +2.2
Mn Mn Zn Mn Ni Ni Ni Ni Cu Cu Cu Cu Zn Zn Mn Zn Zn Zn, ×18, 21.00, +2.3
Cu Ni Mn Cu Zn Cu Ni Zn Mn Zn Mn Zn Ni Zn Cu Ni Mn Zn, ×18, 21.00, +2.5
Ni Zn Cu Cu Zn Zn Cu Ni Mn Ni Zn Zn Zn Ni Mn Mn Mn Cu, ×18, 20.98, +2.5
Mn Mn Mn Mn Ni Ni Ni Ni Cu Cu Cu Cu Zn Zn Zn Zn Zn Zn, ×18, 20.99, +2.0
Mn Mn Mn Zn Ni Ni Ni Ni Cu Cu Cu Cu Zn Zn Mn Zn Zn Zn, ×18, 21.00, +2.2
Mn Mn Mn Mn Ni Ni Zn Ni Cu Cu Cu Cu Zn Zn Zn Zn Zn Ni, ×18, 20.99, +2.3
Mn Mn Zn Mn Zn Zn Ni Cu Cu Cu Mn Cu Ni Zn Zn Ni Ni Zn, ×18, 20.98, +2.6
Mn Mn Mn Mn Zn Ni Ni Ni Cu Cu Cu Cu Zn Zn Zn Zn Zn Ni, ×18, 21.00, +2.2
Mn Mn Mn Mn Ni Ni Ni Zn Cu Cu Cu Cu Ni Zn Zn Zn Zn Zn, ×18, 21.00, +2.0
Mn Zn Mn Mn Ni Ni Ni Ni Cu Cu Cu Cu Zn Mn Zn Zn Zn Zn, ×18, 20.99, +2.6
Mn Mn Mn Mn Ni Ni Ni Cu Cu Cu Ni Cu Zn Zn Zn Zn Zn Zn, ×18, 20.99, +2.4
Ni Ni Zn Zn Zn Zn Cu Mn Ni Cu Cu Mn Cu Mn Ni Zn Mn Zn, ×18, 20.99, +2.2
Mn Zn Cu Mn Cu Mn Zn Ni Zn Ni Zn Mn Ni Zn Cu Zn Cu Ni, ×18, 20.98, +2.6
Zn Mn Cu Zn Cu Mn Cu Zn Zn Mn Zn Zn Ni Ni Cu Ni Mn Ni, ×18, 20.99, +2.4
Mn Mn Mn Zn Ni Ni Ni Ni Cu Cu Cu Cu Zn Zn Zn Mn Zn Zn, ×18, 20.99, +2.1
Cu Mn Mn Zn Mn Cu Cu Ni Zn Zn Zn Mn Zn Ni Cu Ni Ni Zn, ×18, 20.98, +2.6
Zn Cu Mn Zn Ni Ni Ni Mn Ni Cu Cu Mn Cu Mn Zn Zn Zn Zn, ×18, 20.97, +2.3
Cu Zn Zn Mn Ni Ni Cu Zn Zn Ni Mn Zn Zn Mn Cu Ni Cu Mn, ×18, 20.98, +2.6
Cu Zn Mn Zn Ni Cu Cu Mn Ni Zn Ni Ni Mn Zn Cu Zn Mn Zn, ×18, 20.98, +2.6
Mn Mn Mn Mn Ni Zn Ni Ni Cu Cu Cu Cu Zn Ni Zn Zn Zn Zn, ×18, 20.99, +2.3
Zn Ni Mn Cu Zn Cu Ni Ni Zn Zn Ni Mn Mn Zn Cu Zn Mn Cu, ×18, 20.98, +2.3

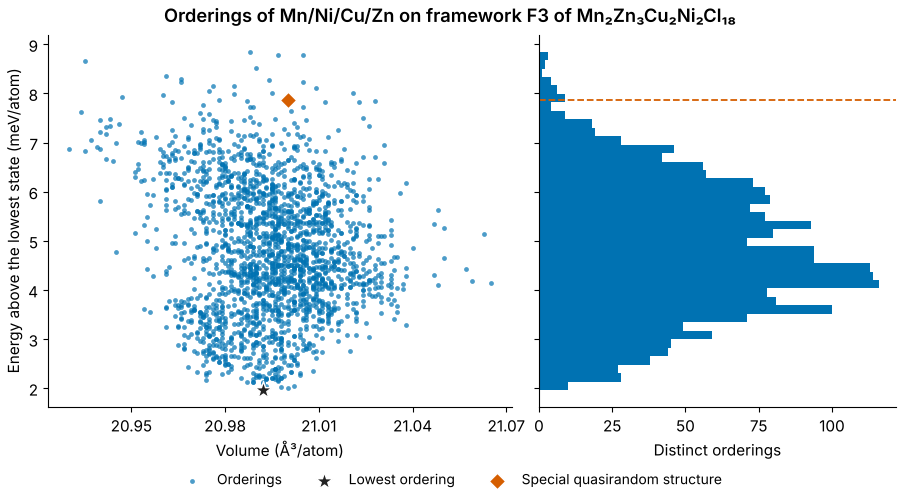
A sample of 2,087 orderings of Mn/Ni/Cu/Zn in the 54-atom cell of framework F3, weighted towards low energies, lies from +2.0 to +8.9 meV/atom once relaxed. The special quasirandom structure lies at +7.9.
